# Isotope shifts of the vibrations: Hg2Ge3Ru3Pb4F44, polymorph F1

The nominal charges in Hg2Ge3Ru3Pb4F44 are Hg +2, Ge +4, Ru +4, Pb +4 and F -1.

The state of this polymorph that was run is F2-1.

The modes are from r²SCAN+rVV10 with a Hubbard U of 3.43 eV on Ru, in our DFT code. The log of the vibrations tells of the spins and the U.

Changing an isotope changes the masses and leaves the force constants alone, so the shifts show which atoms each line belongs to. The dynamical matrix was built again from the force constants that were calculated for the vibrations at Γ, with each of the elements below in turn given another mass, and modes were paired by the overlap of their eigenvectors. A star marks a pair whose squared overlap is under 0.7, where the new mass mixes neighbouring modes and the shift means little. The masses are physical constants.

| Element | Usual mass (amu) | Substituted mass (amu) |
| --- | --- | --- |
| Ge | 72.630 | 75.921 |

| cm⁻¹ | Symmetry | Ge's share (%), and shift with ⁷⁶Ge (cm⁻¹) |
| --- | --- | --- |
| 27.0 | A | 4, -0.03 |
| 31.4 | A | 5, -0.03 |
| 32.3 | A | 3, -0.02 |
| 39.1 | A | 4, -0.04 |
| 43.5 | A | 12, -0.12 |
| 45.2 | A | 4, -0.05 |
| 45.3 | A | 5, -0.05 |
| 46.8 | A | 3, -0.03 |
| 51.0 | A | 6, -0.07 |
| 55.5 | A | 9, -0.13 |
| 56.0 | A | 9, -0.10 |
| 59.8 | A | 4, -0.05 |
| 63.3 | A | 5, -0.07 |
| 66.2 | A | 9, -0.14 |
| 67.3 | A | 2, -0.03 |
| 70.5 | A | 2, -0.03 |
| 71.8 | A | 7, -0.11 |
| 73.1 | A | 2, -0.04 |
| 74.9 | A | 2, -0.04 |
| 75.3 | A | 8, -0.14 |
| 79.2 | A | 5, -0.08 |
| 81.5 | A | 3, -0.06 |
| 83.9 | A | 6, -0.12 |
| 85.4 | A | 4, -0.08 |
| 87.2 | A | 4, -0.08 |
| 89.0 | A | 6, -0.12 |
| 92.1 | A | 8, -0.16 |
| 92.5 | A | 6, -0.13 |
| 97.6 | A | 4, -0.09 |
| 99.0 | A | 4, -0.09 |
| 99.6 | A | 6, -0.12 |
| 103.1 | A | 9, -0.23 |
| 105.0 | A | 9, -0.22 |
| 108.7 | A | 9, -0.23 |
| 110.7 | A | 6, -0.15 |
| 114.3 | A | 4, -0.10 |
| 115.3 | A | 7, -0.19 |
| 117.5 | A | 5, -0.17 |
| 117.9 | A | 8, -0.17 |
| 120.9 | A | 7, -0.19 |
| 122.5 | A | 7, -0.19 |
| 124.3 | A | 5, -0.12 |
| 127.9 | A | 5, -0.14 |
| 130.0 | A | 4, -0.13 |
| 132.0 | A | 7, -0.20 |
| 132.9 | A | 2, -0.06 |
| 133.8 | A | 3, -0.07 |
| 135.9 | A | 3, -0.10 |
| 139.2 | A | 5, -0.16 |
| 142.6 | A | 4, -0.12 |
| 143.9 | A | 4, -0.14 |
| 145.3 | A | 3, -0.10 |
| 148.7 | A | 6, -0.19 |
| 153.1 | A | 3, -0.12 |
| 156.1 | A | 5, -0.17 |
| 158.6 | A | 6, -0.21 |
| 159.5 | A | 4, -0.12 |
| 163.6 | A | 2, -0.06 |
| 167.6 | A | 5, -0.19 |
| 168.5 | A | 2, -0.08 |
| 173.1 | A | 3, -0.12 |
| 175.7 | A | 9, -0.35 |
| 181.8 | A | 3, -0.13 |
| 189.1 | A | 4, -0.17 |
| 189.8 | A | 5, -0.21 |
| 196.6 | A | 1, -0.06 |
| 197.1 | A | 2, -0.09 |
| 200.9 | A | 2, -0.11 |
| 204.8 | A | 6, -0.28 |
| 207.8 | A | 10, -0.46 |
| 211.1 | A | 3, -0.13 |
| 215.1 | A | 4, -0.18 |
| 215.8 | A | 3, -0.15 |
| 218.4 | A | 3, -0.15 |
| 220.4 | A | 1, -0.07 |
| 222.1 | A | 1, -0.03 |
| 223.3 | A | 1, -0.08 |
| 224.0 | A | 2, -0.09 |
| 226.2 | A | 2, -0.12 |
| 231.6 | A | 2, -0.11 |
| 234.2 | A | 10, -0.55 |
| 239.9 | A | 9, -0.49 |
| 241.0 | A | 3, -0.15 |
| 242.2 | A | 6, -0.29 |
| 245.8 | A | 9, -0.45 |
| 248.0 | A | 4, -0.19 |
| 253.6 | A | 2, -0.15 |
| 253.9 | A | 3, -0.14 |
| 255.9 | A | 2, -0.14 |
| 256.7 | A | 2, -0.13 |
| 257.8 | A | 1, -0.07 |
| 260.2 | A | 4, -0.23 |
| 262.2 | A | 4, -0.23 |
| 263.7 | A | 2, -0.13 |
| 269.2 | A | 1, -0.03 |
| 272.7 | A | 4, -0.23 |
| 275.1 | A | 3, -0.20 |
| 276.9 | A | 2, -0.12 |
| 283.0 | A | 2, -0.10 |
| 285.7 | A | 1, -0.05 |
| 287.6 | A | 2, -0.10 |
| 290.6 | A | 1, -0.09 |
| 292.1 | A | 1, -0.07 |
| 297.2 | A | 2, -0.11 |
| 300.3 | A | 2, -0.10 |
| 304.4 | A | 5, -0.33 |
| 311.8 | A | 6, -0.43 |
| 316.0 | A | 7, -0.60 |
| 317.7 | A | 9, -0.54 |
| 320.4 | A | 9, -0.70 |
| 321.8 | A | 5, -0.48 |
| 324.9 | A | 22, -1.32 |
| 329.3 | A | 14, -1.03 |
| 330.4 | A | 5, -0.36 |
| 335.5 | A | 8, -0.58 |
| 338.0 | A | 2, -0.19 |
| 348.3 | A | 24, -1.81 |
| 352.4 | A | 18, -1.35 |
| 355.9 | A | 30, -2.31 |
| 360.0 | A | 30, -2.33 |
| 375.3 | A | 13, -1.01 |
| 386.6 | A | 1, -0.04 |
| 394.3 | A | 0, -0.01 |
| 417.3 | A | 1, -0.13 |
| 434.9 | A | 0, -0.04 |
| 440.5 | A | 0, -0.04 |
| 450.7 | A | 0, -0.02 |
| 452.9 | A | 1, -0.05 |
| 462.1 | A | 1, -0.06 |
| 470.9 | A | 3, -0.28 |
| 482.7 | A | 2, -0.17 |
| 493.7 | A | 1, -0.10 |
| 501.6 | A | 3, -0.32 |
| 516.1 | A | 6, -0.71 |
| 525.3 | A | 5, -0.56 |
| 541.8 | A | 0, -0.06 |
| 544.9 | A | 4, -0.61 |
| 548.8 | A | 6, -0.60 |
| 566.4 | A | 3, -0.35 |
| 569.1 | A | 6, -0.76 |
| 573.5 | A | 10, -1.13 |
| 580.3 | A | 11, -1.80 |
| 583.2 | A | 10, -0.92 |
| 585.0 | A | 3, -0.30 |
| 590.5 | A | 4, -0.52 |
| 605.8 | A | 15, -2.02 |
| 611.4 | A | 3, -0.44 |
| 613.9 | A | 12, -2.16 |
| 616.0 | A | 13, -1.52 |
| 617.3 | A | 6, -0.50 |
| 621.7 | A | 2, -0.24 |
| 632.7 | A | 0, -0.02 |
| 635.8 | A | 2, -0.26 |
| 638.8 | A | 1, -0.10 |
| 645.1 | A | 1, -0.15 |
| 654.6 | A | 1, -0.11 |
| 666.1 | A | 0, -0.04 |
| 681.2 | A | 5, -0.82 |
| 688.2 | A | 9, -1.47 |
| 690.1 | A | 3, -0.26 |
| 696.2 | A | 1, -0.08 |
| 709.2 | A | 0, -0.06 |
| 723.9 | A | 1, -0.10 |
| 743.4 | A | 27, -4.40 |
| 777.9 | A | 26, -4.30 |

For a small change of mass, or a mode that the element dominates, and unless the mode mixes with a near one of its own symmetry, a shift is close to ω[√(1 − s(1 − m/m′)) − 1], where m and m′ are the two masses and s is the element's share of the kinetic energy. That is exact for a diatomic molecule, and for any mode to first order in the change of mass. For the mode at 743 cm⁻¹ (A) with ⁷⁶Ge that is 743.4 × [√(1 − 0.274 × 0.0434) − 1] = -4.43 cm⁻¹, against -4.40 from the whole matrix. The shifts are harmonic, and leave out the change of volume and the disorder of a mixture of isotopes.

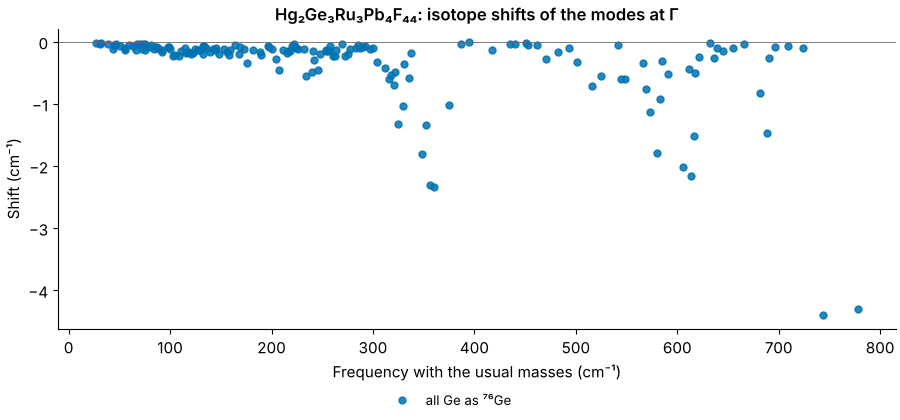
How far each real mode at Γ of polymorph F1 of Hg2Ge3Ru3Pb4F44 moves when all atoms of one element are given another isotope's mass.
